# The vibrations of MnAsTe4F

The nominal charges in MnAsTe4F are Mn +4, As +5, Te -2 and F -1. These are the harmonic vibrations of its low states, in a learned interatomic potential.

## S1, at 0.0 meV/atom

Harmonic phonons, in a supercell of 42 atoms: the mean frequency is 3.99 THz and the highest 13.28 THz.
At Γ, in THz: 0.00 0.00 0.00 0.94 1.11 1.17 1.36 1.42 1.50 1.66 1.71 1.88 2.31 2.32 2.36 2.46 2.54 2.70 2.72 2.86 3.35 3.47 3.47 3.57 3.65 3.90 4.34 4.42 4.57 4.87 4.97 5.16 5.44 5.69 5.91 6.01 6.17 6.20 9.05 10.03 10.14 13.28
This small supercell only interpolates most wave vectors, so imaginary modes in it are weak evidence of instability. They came out at q = (0, 0, 0.5), 0.80i THz; q = (0, 0.5, 0.5), 0.72i THz; q = (0, 0, 0.333), 0.71i THz; q = (0, 0.333, 0.333), 0.63i THz.
On the mesh, 0.5% of the modes came out below 0.3i THz. Imaginary modes count as real in what follows.
The zero-point energy is 24.8 meV/atom. The vibrational free energy is -49.7 meV/atom at 300 K and -409.8 at 900 K, with entropies of 5.07 and 8.30 k per atom.

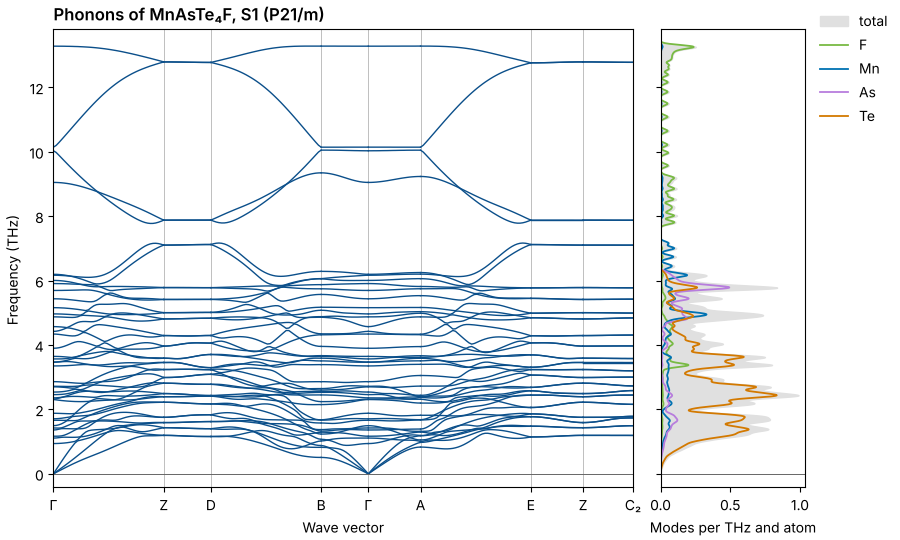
The phonon dispersion of S1, the lowest state, and its density of states by element, from finite displacements in a supercell of 224 atoms in the learned potential, with no splitting of longitudinal and transverse optical modes at Γ. No branch is imaginary. The search's smaller supercell had given 0.80i THz at q = (0, 0, 0.5), which this one doesn't bear out. The top tenth of the frequency range, which ends near 13.3 THz, is 94% F by kinetic energy, and the lowest 15% of the modes are 81% Te.

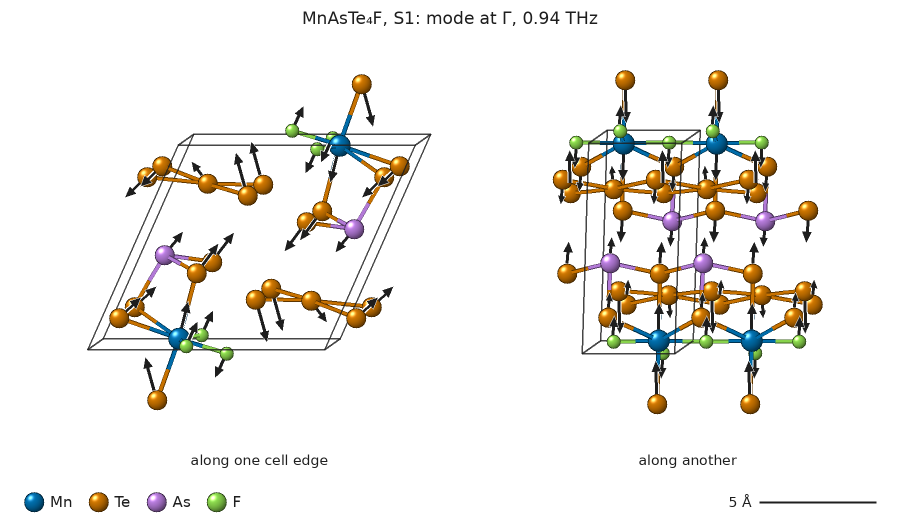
The lowest optical mode at Γ, in S1: 0.94 THz (31 cm⁻¹). By kinetic energy it is 81% Te. The arrows give the atoms' displacements, much enlarged and seen along two edges of the cell. Those under 15% of the largest are left out.

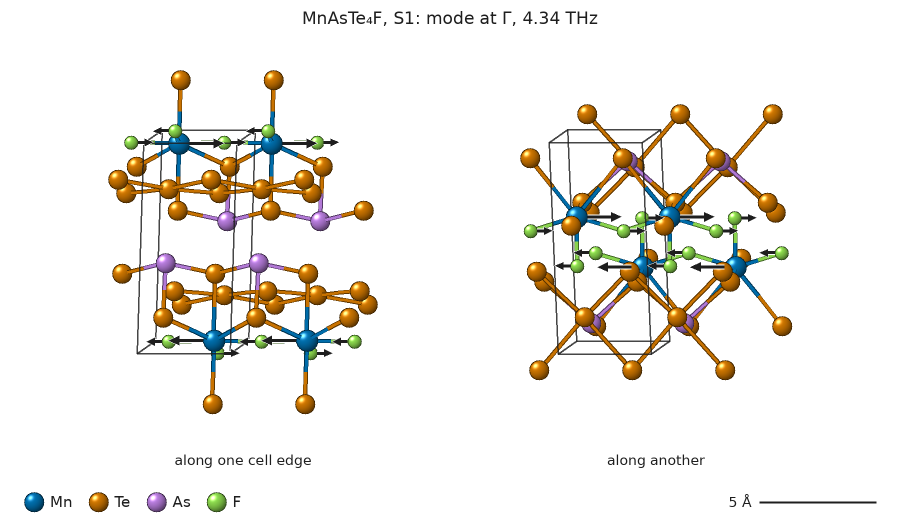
The mode at Γ in which Mn carries most of the motion, in S1: 4.34 THz (145 cm⁻¹). By kinetic energy it is 87% Mn. The arrows give the atoms' displacements, much enlarged and seen along two edges of the cell. Those under 15% of the largest are left out.

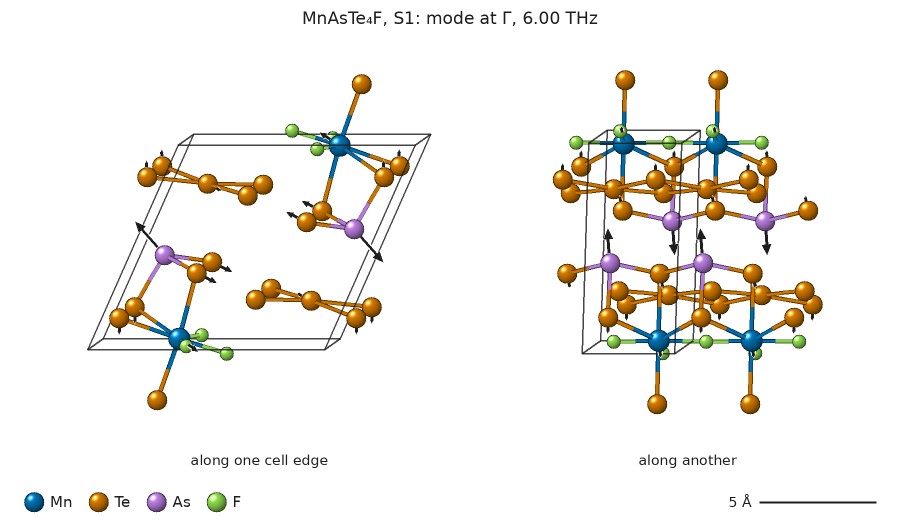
The mode at Γ in which As carries most of the motion, in S1: 6.00 THz (200 cm⁻¹). By kinetic energy it is 67% As and 26% Te. The arrows give the atoms' displacements, much enlarged and seen along two edges of the cell. Those under 15% of the largest are left out.

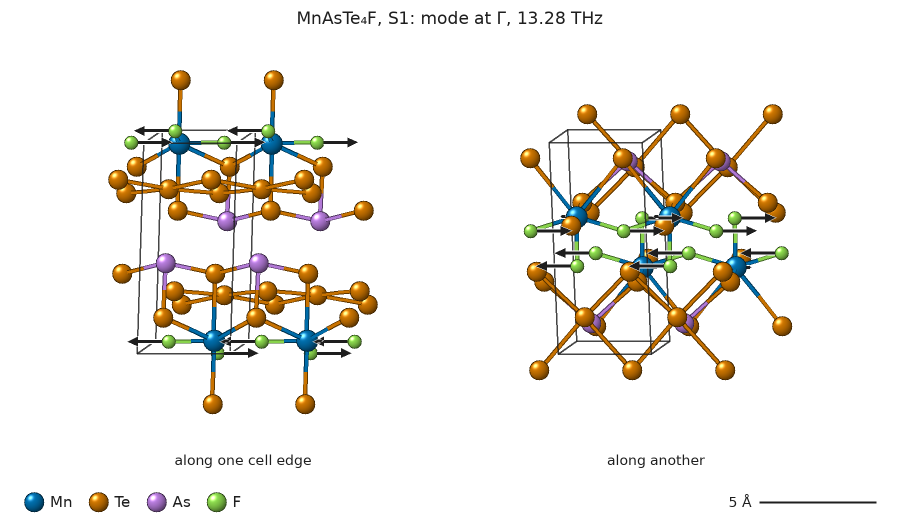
The highest mode at Γ, in S1: 13.28 THz (443 cm⁻¹). By kinetic energy it is 93% F. The arrows give the atoms' displacements, much enlarged and seen along two edges of the cell. Those under 15% of the largest are left out.

## S2, at +5.0 meV/atom

Harmonic phonons, in a supercell of 126 atoms: the mean frequency is 3.89 THz and the highest 11.89 THz.
This small supercell only interpolates most wave vectors, so imaginary modes in it are weak evidence of instability. They came out at q = (0.5, 0.5, 0.5), 0.49i THz (its cell is too large to follow); q = (0.5, 0, 0.5), 0.40i THz (its cell is too large to follow).
The zero-point energy is 24.1 meV/atom. The vibrational free energy is -50.4 meV/atom at 300 K and -411.5 at 900 K, with entropies of 5.08 and 8.32 k per atom.

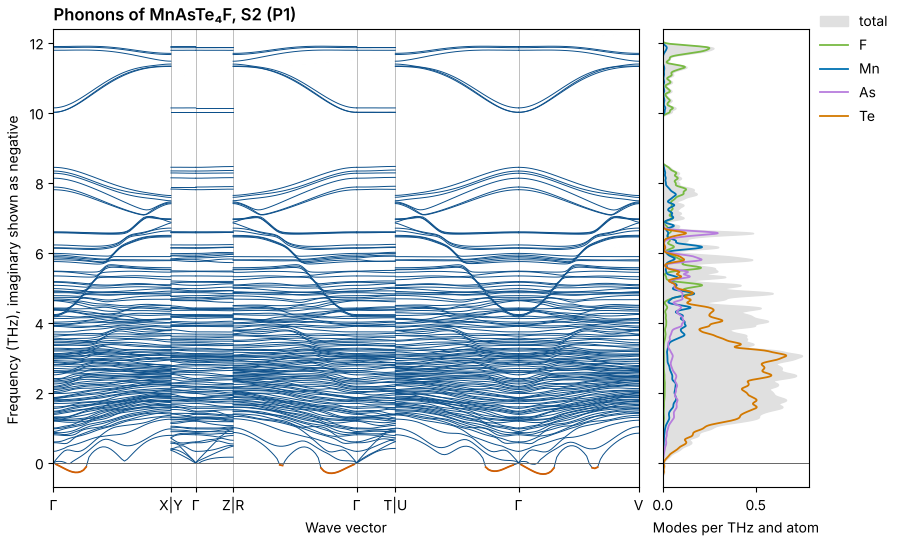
The phonon dispersion of S2, at +5.0 meV/atom, and its density of states by element, from finite displacements in a supercell of 672 atoms in the learned potential, with no splitting of longitudinal and transverse optical modes at Γ. A branch dips to 0.33i THz, but only where it is interpolated: at the wave vectors that the supercell holds, none is imaginary. The search's smaller supercell had given 0.49i THz at q = (0.5, 0.5, 0.5), which this one doesn't bear out. The top tenth of the frequency range, which ends near 11.9 THz, is 92% F by kinetic energy, and the lowest 15% of the modes are 81% Te.

## S3, at +5.4 meV/atom

Harmonic phonons, in a supercell of 42 atoms: the mean frequency is 3.84 THz and the highest 12.14 THz.
At Γ, in THz: 0.00 0.00 0.00 0.74 1.06 1.25 1.29 1.44 1.66 1.71 1.82 1.90 2.17 2.39 2.50 2.59 2.79 2.92 2.98 3.04 3.10 3.20 3.36 3.39 3.54 4.05 4.17 4.26 4.38 4.48 4.66 4.82 5.09 5.31 5.70 5.74 5.99 6.68 7.64 8.02 10.49 12.14
This small supercell only interpolates most wave vectors, so imaginary modes in it are weak evidence of instability. They came out at q = (0, 0.5, 0.5), 1.16i THz; q = (0, 0.5, 0), 1.11i THz; q = (0, 0.333, -0.333), 1.04i THz; q = (0, 0.333, 0), 0.99i THz.
On the mesh, 0.8% of the modes came out below 0.3i THz. Imaginary modes count as real in what follows.
The zero-point energy is 23.9 meV/atom. The vibrational free energy is -51.3 meV/atom at 300 K and -414.0 at 900 K, with entropies of 5.11 and 8.35 k per atom.

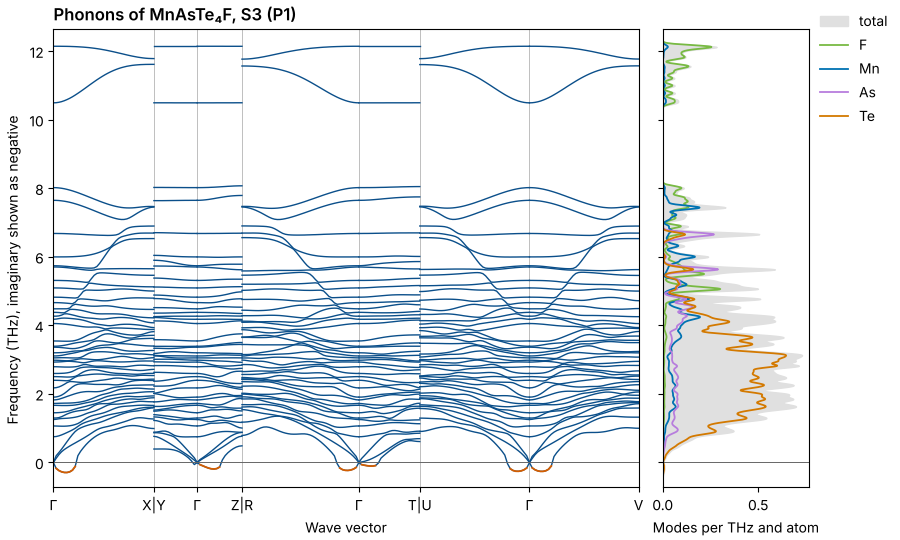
The phonon dispersion of S3, at +5.4 meV/atom, and its density of states by element, from finite displacements in a supercell of 224 atoms in the learned potential, with no splitting of longitudinal and transverse optical modes at Γ. A branch dips to 0.30i THz, but only where it is interpolated: at the wave vectors that the supercell holds, none is imaginary. The search's smaller supercell had given 1.16i THz at q = (0, 0.5, 0.5), which this one doesn't bear out. The top tenth of the frequency range, which ends near 12.2 THz, is 91% F by kinetic energy, and the lowest 15% of the modes are 79% Te.
